# The statistical mechanics of Na2Li2TiSiF12

The nominal charges in Na2Li2TiSiF12 are Na +1, Li +1, Ti +4, Si +4 and F -1. This works out the orderings within each of its polymorphs, which polymorph is lowest at each temperature, and whether it would split into other compounds. These energies come from a learned interatomic potential, not from DFT, and are for static structures at zero pressure. Heights are in meV per atom above the lowest state that the search found. A structure is given by its space group, its conventional cell in Å and degrees, and one atom of each site, with its Wyckoff position and fractional coordinates. Wave vectors and meshes refer to the primitive cell that was calculated, which isn't always the one printed. An atom's neighbours are those within 1.2 times the distance of its nearest, with each distance scaled by the two atoms' covalent radii, and any within the sum of those radii.

## Exchanges

The energy in eV to exchange two atoms and relax, from the cheapest to the dearest exchange tried:
In S1, in a cell of 36 atoms: Li with Na, 0.22 to 0.39; Li with Si, 1.88 to 16.47; Li with Ti, 1.82 to 14.40; Na with Si, 1.43 to 15.66; Na with Ti, 2.39 to 8.36; Si with Ti, 0.02 to 0.03.
In S14, in a cell of 36 atoms: Li with Na, 0.64 to 0.73; Li with Si, 1.94 to 9.24; Li with Ti, 2.89 to 8.75; Na with Si, 4.58; Na with Ti, 6.60; Si with Ti, 0.04.
In S18, in a cell of 36 atoms: Li with Na, 0.68 to 0.77; Li with Si, 3.65 to 4.83; Li with Ti, 2.50 to 4.92; Na with Si, 4.71 to 6.02; Na with Ti, 4.21 to 4.48; Si with Ti, 0.00 to 0.01.
In S1019, in a cell of 54 atoms: Li with Na, 0.14 to 0.50; Li with Si, 3.98 to 5.35; Li with Ti, 4.87 to 7.61; Na with Si, 2.03 to 15.47; Na with Ti, 2.41 to 9.96; Si with Ti, -0.04 to 0.04.

## Framework F1

Framework F1 was taken from state S1. In its cell of 36 atoms, Li and Na share sites and Si and Ti share sites, which gives 420 arrangements. With the shared sites taken as alike it has space group P21212, and 8 symmetry operations map the cell on itself. Symmetry leaves 114 distinct ones, and all were relaxed.

At 300 K, kT = 0.02585 eV. For F1, the 10 largest terms g exp(−ΔE/kT), with ΔE in eV for the cell of 36 atoms above its lowest ordering, and g the number of arrangements that an ordering stands for:
2 × exp(−0.0000/0.02585) = 2
2 × exp(−0.0196/0.02585) = 0.9376
2 × exp(−0.0284/0.02585) = 0.6666
4 × exp(−0.2195/0.02585) = 0.0008206
4 × exp(−0.2271/0.02585) = 0.0006126
4 × exp(−0.2278/0.02585) = 0.0005949
4 × exp(−0.2341/0.02585) = 0.0004669
4 × exp(−0.2346/0.02585) = 0.0004572
4 × exp(−0.2368/0.02585) = 0.0004206
4 × exp(−0.2369/0.02585) = 0.0004188
The other 104 orderings add 0.001718.
Z = 3.61, so F = −kT ln Z = -0.0332 eV for the cell, or -0.92 meV/atom. The mean ΔE is 0.0107 eV, so S = ln Z + ⟨ΔE⟩/kT = 1.284 + 0.414 = 1.697 k for the cell, against ln 420 = 6.040 k for a random arrangement.

At 900 K, kT = 0.07756 eV. For F1, the 10 largest terms g exp(−ΔE/kT), with ΔE in eV for the cell of 36 atoms above its lowest ordering, and g the number of arrangements that an ordering stands for:
2 × exp(−0.0000/0.07756) = 2
2 × exp(−0.0196/0.07756) = 1.554
2 × exp(−0.0284/0.07756) = 1.387
4 × exp(−0.2195/0.07756) = 0.2359
4 × exp(−0.2271/0.07756) = 0.214
4 × exp(−0.2278/0.07756) = 0.2119
4 × exp(−0.2341/0.07756) = 0.1955
4 × exp(−0.2346/0.07756) = 0.1941
4 × exp(−0.2368/0.07756) = 0.1888
4 × exp(−0.2369/0.07756) = 0.1885
The other 104 orderings add 1.518.
Z = 7.887, so F = −kT ln Z = -0.1602 eV for the cell, or -4.45 meV/atom. The mean ΔE is 0.1108 eV, so S = ln Z + ⟨ΔE⟩/kT = 2.065 + 1.429 = 3.494 k for the cell, against ln 420 = 6.040 k for a random arrangement.

The lowest ordering of F1:
P21212; a 4.802, b 4.966, c 17.297, α 90.0, β 90.0, γ 90.0
Na 2a 0.500 0.500 0.315
Na 2a 0.500 0.500 0.799
Li 2b 0.500 0.000 0.022
Li 2b 0.000 0.500 0.478
Ti 2a 0.500 0.500 0.123
Si 2a 0.500 0.500 0.614
F 4c 0.781 0.861 0.799
F 4c 0.212 0.691 0.885
F 4c 0.776 0.839 0.954
F 4c 0.694 0.781 0.611
F 4c 0.796 0.868 0.317
F 4c 0.796 0.859 0.455
Na has 6 F at 2.23–2.35 Å; Li has 6 F at 1.95–2.13 Å; Ti has 6 F at 1.85–1.88 Å; Si has 6 F at 1.67–1.70 Å.
Volume 11.46 Å³/atom. Energy 0.0 meV/atom.

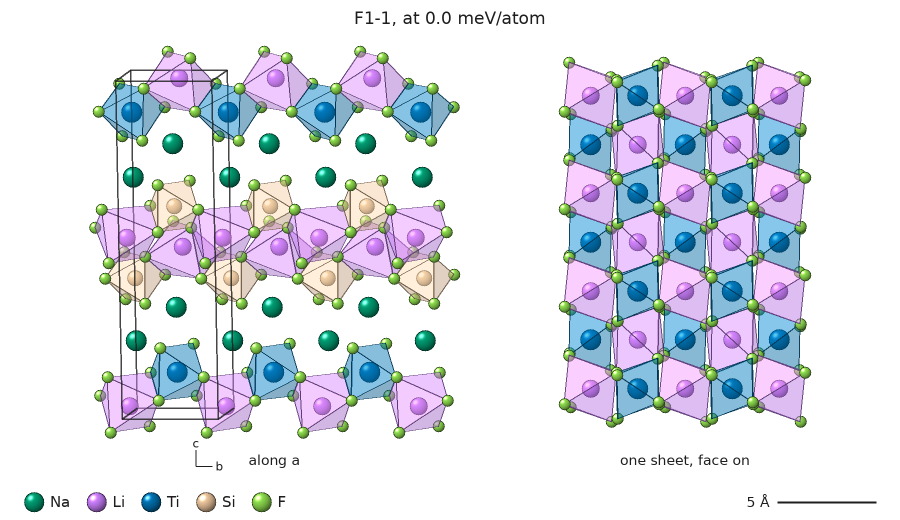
F1-1, at 0.0 meV/atom, seen along a (left) and as one sheet, face on (right), with its conventional cell outlined. Polyhedra are drawn round Li, Ti and Si, and the bonds of Na are left out.

The special quasirandom structure of F1, relaxed:
P1; a 4.711, b 4.995, c 17.547, α 89.9, β 90.0, γ 89.0
Na 0.497 0.999 0.038
Na 0.000 0.501 0.987
Na 0.998 0.001 0.679
Na 0.497 0.500 0.790
Li 0.998 0.501 0.474
Li 0.499 0.001 0.518
Li 0.488 0.489 0.310
Li 0.983 0.019 0.202
Ti 0.000 0.001 0.373
Ti 0.997 0.000 0.869
Si 0.498 0.501 0.609
Si 0.501 0.499 0.145
F 0.778 0.859 0.792
F 0.706 0.349 0.211
F 0.217 0.142 0.793
F 0.217 0.692 0.877
F 0.770 0.853 0.946
F 0.703 0.358 0.075
F 0.222 0.145 0.947
F 0.306 0.641 0.214
F 0.695 0.778 0.605
F 0.766 0.307 0.379
F 0.292 0.641 0.077
F 0.289 0.227 0.141
F 0.788 0.853 0.297
F 0.706 0.367 0.677
F 0.220 0.159 0.300
F 0.232 0.696 0.379
F 0.782 0.840 0.450
F 0.707 0.356 0.540
F 0.215 0.162 0.451
F 0.291 0.635 0.677
F 0.713 0.770 0.141
F 0.777 0.308 0.877
F 0.290 0.646 0.540
F 0.302 0.224 0.605
Na has 6 F at 2.16–2.40 Å; Li has 6 F at 1.95–2.41 Å; Ti has 6 F at 1.83–1.89 Å; Si has 6 F at 1.66–1.70 Å.
Volume 11.47 Å³/atom. Energy +18.5 meV/atom.

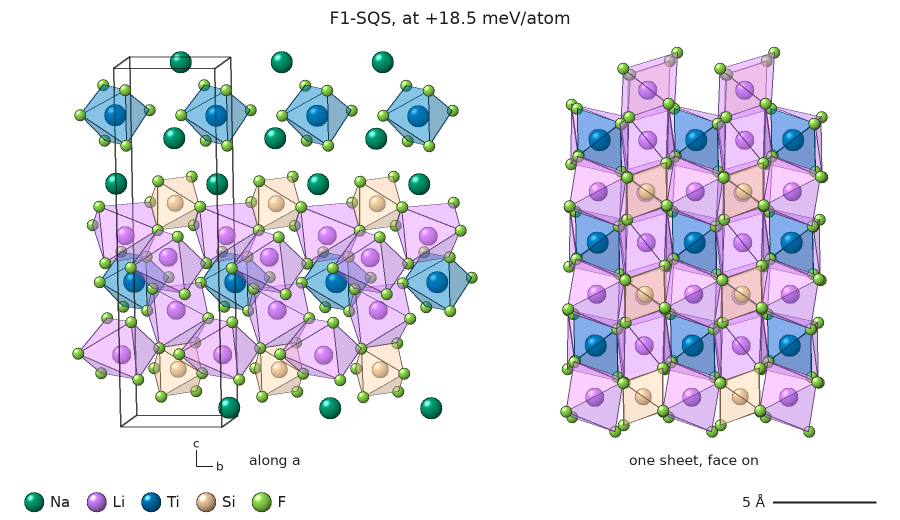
F1-SQS, at +18.5 meV/atom, seen along a (left) and as one sheet, face on (right), with its conventional cell outlined. Polyhedra are drawn round Li, Ti and Si, and the bonds of Na are left out.

## Framework F2

Framework F2 was taken from state S14. In its cell of 54 atoms, Si and Ti share sites, which gives 20 arrangements. With the shared sites taken as alike it has space group P-31c, and 36 symmetry operations map the cell on itself. Symmetry leaves 2 distinct ones, and all were relaxed.

At 300 K, kT = 0.02585 eV. For F2, the 2 largest terms g exp(−ΔE/kT), with ΔE in eV for the cell of 54 atoms above its lowest ordering, and g the number of arrangements that an ordering stands for:
18 × exp(−0.0000/0.02585) = 18
2 × exp(−0.0398/0.02585) = 0.429
Z = 18.43, so F = −kT ln Z = -0.0753 eV for the cell, or -1.40 meV/atom. The mean ΔE is 0.0009 eV, so S = ln Z + ⟨ΔE⟩/kT = 2.914 + 0.036 = 2.950 k for the cell, against ln 20 = 2.996 k for a random arrangement.

At 900 K, kT = 0.07756 eV. For F2, the 2 largest terms g exp(−ΔE/kT), with ΔE in eV for the cell of 54 atoms above its lowest ordering, and g the number of arrangements that an ordering stands for:
18 × exp(−0.0000/0.07756) = 18
2 × exp(−0.0398/0.07756) = 1.197
Z = 19.2, so F = −kT ln Z = -0.2292 eV for the cell, or -4.24 meV/atom. The mean ΔE is 0.0025 eV, so S = ln Z + ⟨ΔE⟩/kT = 2.955 + 0.032 = 2.987 k for the cell, against ln 20 = 2.996 k for a random arrangement.

The lowest ordering of F2:
C2; a 14.998, b 8.657, c 10.817, α 90.0, β 117.6, γ 90.0
Na 4c 0.587 0.586 0.252
Na 4c 0.254 0.083 0.747
Na 4c 0.920 0.585 0.253
Li 4c 0.171 0.422 0.501
Li 4c 0.162 0.256 0.999
Li 2b 0.000 0.908 0.500
Li 2a 0.000 0.743 0.000
Ti 2b 0.000 0.250 0.500
Ti 4c 0.333 0.419 0.999
Si 4c 0.166 0.751 0.499
Si 2a 0.000 0.419 0.000
F 4c 0.424 0.270 0.108
F 4c 0.417 0.576 0.108
F 4c 0.267 0.411 0.108
F 4c 0.238 0.272 0.890
F 4c 0.253 0.579 0.889
F 4c 0.398 0.403 0.889
F 4c 0.906 0.397 0.391
F 4c 0.918 0.091 0.391
F 4c 0.065 0.264 0.390
F 4c 0.082 0.283 0.100
F 4c 0.077 0.560 0.100
F 4c 0.441 0.915 0.100
F 4c 0.083 0.886 0.398
F 4c 0.091 0.608 0.398
F 4c 0.725 0.258 0.398
F 4c 0.247 0.888 0.599
F 4c 0.245 0.611 0.598
F 4c 0.107 0.752 0.598
Na has 6 F at 2.26–2.37 Å; Li has 6 F at 1.97–2.01 Å; Ti has 6 F at 1.85–1.86 Å; Si has 6 F at 1.68–1.69 Å.
Volume 11.53 Å³/atom. Energy +2.0 meV/atom.

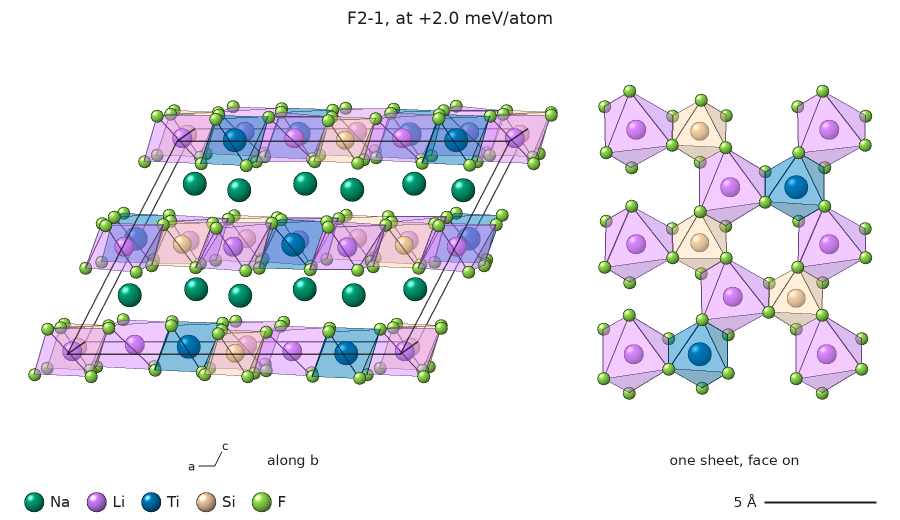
F2-1, at +2.0 meV/atom, seen along b (left) and as one sheet, face on (right), with its conventional cell outlined. Polyhedra are drawn round Li, Ti and Si, and the bonds of Na are left out.

The special quasirandom structure of F2, relaxed:
C2; a 14.992, b 8.660, c 10.814, α 90.0, β 117.6, γ 90.0
Na 4c 0.420 0.586 0.753
Na 4c 0.587 0.087 0.752
Na 4c 0.754 0.083 0.247
Li 4c 0.171 0.923 0.001
Li 4c 0.839 0.756 0.501
Li 2b 0.500 0.744 0.500
Li 2a 0.500 0.909 0.000
Ti 4c 0.833 0.419 0.499
Ti 2a 0.500 0.251 0.000
Si 4c 0.666 0.752 0.999
Si 2b 0.000 0.919 0.500
F 4c 0.767 0.411 0.608
F 4c 0.925 0.270 0.608
F 4c 0.917 0.576 0.608
F 4c 0.753 0.579 0.389
F 4c 0.398 0.904 0.389
F 4c 0.739 0.272 0.390
F 4c 0.725 0.760 0.898
F 4c 0.583 0.887 0.898
F 4c 0.091 0.110 0.898
F 4c 0.745 0.612 0.098
F 4c 0.607 0.753 0.098
F 4c 0.747 0.890 0.099
F 4c 0.941 0.915 0.600
F 4c 0.082 0.783 0.600
F 4c 0.578 0.560 0.600
F 4c 0.565 0.266 0.890
F 4c 0.406 0.399 0.891
F 4c 0.419 0.092 0.891
Na has 6 F at 2.26–2.36 Å; Li has 6 F at 1.97–2.02 Å; Ti has 6 F at 1.85–1.86 Å; Si has 6 F at 1.68–1.69 Å.
Volume 11.53 Å³/atom. Energy +2.0 meV/atom.

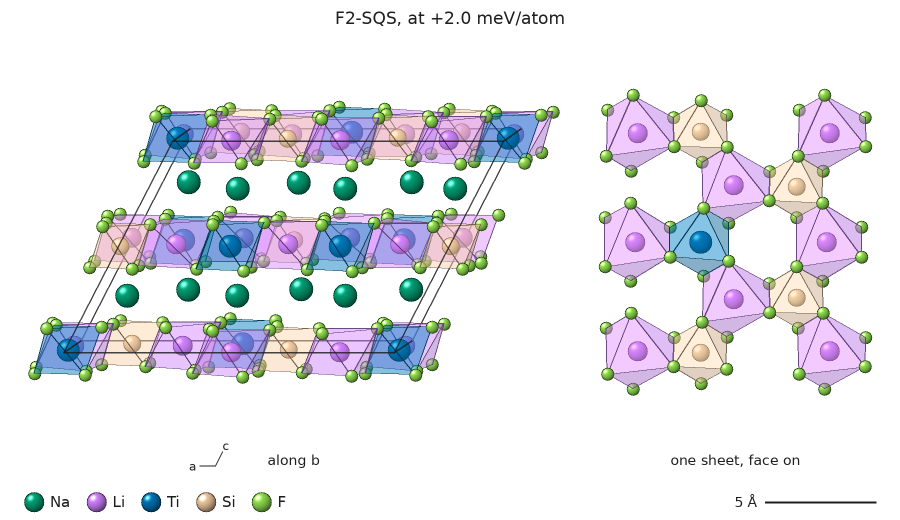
F2-SQS, at +2.0 meV/atom, seen along b (left) and as one sheet, face on (right), with its conventional cell outlined. Polyhedra are drawn round Li, Ti and Si, and the bonds of Na are left out.

## Framework F3

Framework F3 was taken from state S18. In its cell of 54 atoms, Si and Ti share sites, which gives 20 arrangements. With the shared sites taken as alike it has space group P312, and 12 symmetry operations map the cell on itself. Symmetry leaves 3 distinct ones, and all were relaxed.

At 300 K, kT = 0.02585 eV. For F3, the 3 largest terms g exp(−ΔE/kT), with ΔE in eV for the cell of 54 atoms above its lowest ordering, and g the number of arrangements that an ordering stands for:
12 × exp(−0.0000/0.02585) = 12
6 × exp(−0.0258/0.02585) = 2.215
2 × exp(−0.0389/0.02585) = 0.4445
Z = 14.66, so F = −kT ln Z = -0.0694 eV for the cell, or -1.29 meV/atom. The mean ΔE is 0.0051 eV, so S = ln Z + ⟨ΔE⟩/kT = 2.685 + 0.196 = 2.881 k for the cell, against ln 20 = 2.996 k for a random arrangement.

At 900 K, kT = 0.07756 eV. For F3, the 3 largest terms g exp(−ΔE/kT), with ΔE in eV for the cell of 54 atoms above its lowest ordering, and g the number of arrangements that an ordering stands for:
12 × exp(−0.0000/0.07756) = 12
6 × exp(−0.0258/0.07756) = 4.304
2 × exp(−0.0389/0.07756) = 1.211
Z = 17.52, so F = −kT ln Z = -0.2221 eV for the cell, or -4.11 meV/atom. The mean ΔE is 0.0090 eV, so S = ln Z + ⟨ΔE⟩/kT = 2.863 + 0.116 = 2.979 k for the cell, against ln 20 = 2.996 k for a random arrangement.

The lowest ordering of F3:
P1; a 8.647, b 9.623, c 9.894, α 119.1, β 115.9, γ 90.0
Na 0.671 0.088 0.673
Na 0.327 0.745 0.996
Na 0.005 0.412 0.330
Na 0.671 0.584 0.676
Na 0.325 0.249 0.995
Na 0.004 0.915 0.328
Li 0.676 0.999 0.001
Li 0.325 0.661 0.323
Li 0.009 0.336 0.674
Li 0.666 0.494 0.990
Li 0.327 0.166 0.335
Li 0.000 0.836 0.675
Ti 0.668 0.665 0.331
Ti 0.667 0.167 0.335
Ti 0.334 0.830 0.666
Si 0.003 0.000 0.002
Si 0.334 0.330 0.666
Si 0.999 0.499 0.998
F 0.539 0.995 0.778
F 0.905 0.143 0.090
F 0.576 0.173 0.129
F 0.433 0.323 0.851
F 0.758 0.499 0.218
F 0.814 0.355 0.908
F 0.184 0.647 0.095
F 0.553 0.820 0.420
F 0.241 0.836 0.461
F 0.099 0.993 0.187
F 0.420 0.181 0.567
F 0.464 0.012 0.245
F 0.871 0.334 0.449
F 0.239 0.475 0.757
F 0.914 0.506 0.812
F 0.777 0.660 0.537
F 0.091 0.853 0.905
F 0.130 0.677 0.579
F 0.519 0.477 0.761
F 0.900 0.642 0.083
F 0.579 0.673 0.127
F 0.451 0.823 0.870
F 0.761 0.003 0.223
F 0.818 0.856 0.913
F 0.187 0.150 0.100
F 0.552 0.320 0.425
F 0.243 0.337 0.481
F 0.094 0.492 0.183
F 0.422 0.663 0.549
F 0.461 0.510 0.237
F 0.873 0.831 0.447
F 0.222 0.985 0.759
F 0.914 0.008 0.817
F 0.783 0.161 0.539
F 0.088 0.351 0.902
F 0.149 0.187 0.580
Na has 6 F at 2.26–2.36 Å; Li has 6 F at 1.97–2.02 Å; Ti has 6 F at 1.86 Å; Si has 6 F at 1.68–1.69 Å.
Volume 11.54 Å³/atom. Energy +2.2 meV/atom.

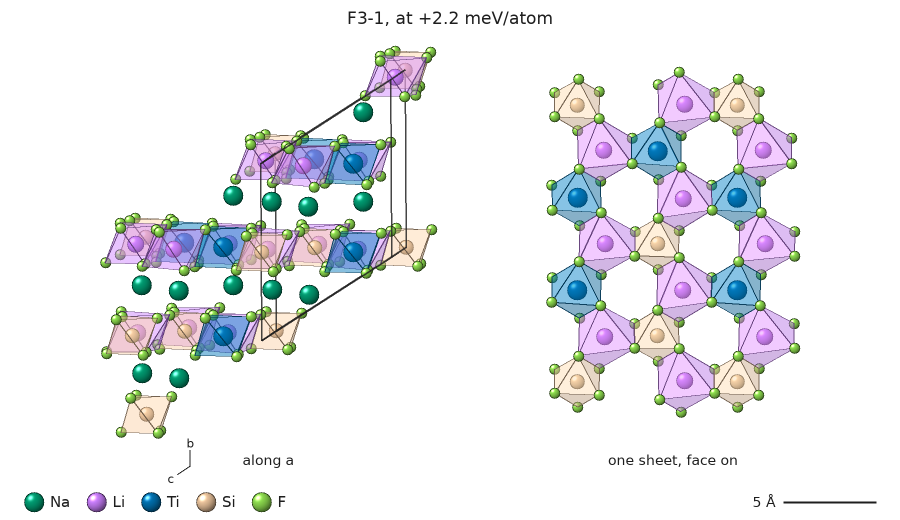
F3-1, at +2.2 meV/atom, seen along a (left) and as one sheet, face on (right), with its conventional cell outlined. Polyhedra are drawn round Li, Ti and Si, and the bonds of Na are left out.

The special quasirandom structure of F3, relaxed:
C2; a 17.805, b 8.646, c 9.626, α 90.0, β 122.7, γ 90.0
Na 4c 0.999 0.002 0.756
Na 4c 0.834 0.502 0.082
Na 4c 0.167 0.502 0.414
Li 4c 0.839 0.840 0.838
Li 2b 0.000 0.335 0.500
Li 4c 0.327 0.330 0.328
Li 2a 0.000 0.336 0.000
Ti 2b 0.000 0.671 0.500
Ti 4c 0.332 0.669 0.332
Si 4c 0.836 0.168 0.835
Si 2a 0.000 0.666 0.000
F 4c 0.953 0.804 0.852
F 4c 0.293 0.527 0.691
F 4c 0.270 0.184 0.660
F 4c 0.898 0.680 0.507
F 4c 0.213 0.305 0.312
F 4c 0.876 0.010 0.486
F 4c 0.275 0.815 0.164
F 4c 0.120 0.027 0.022
F 4c 0.093 0.672 0.994
F 4c 0.243 0.670 0.842
F 4c 0.058 0.818 0.666
F 4c 0.215 0.009 0.821
F 4c 0.112 0.318 0.504
F 4c 0.954 0.512 0.345
F 4c 0.935 0.177 0.326
F 4c 0.072 0.175 0.172
F 4c 0.884 0.304 0.984
F 4c 0.043 0.525 0.143
Na has 6 F at 2.25–2.39 Å; Li has 6 F at 1.97–2.02 Å; Ti has 6 F at 1.86 Å; Si has 6 F at 1.68–1.69 Å.
Volume 11.55 Å³/atom. Energy +2.7 meV/atom.

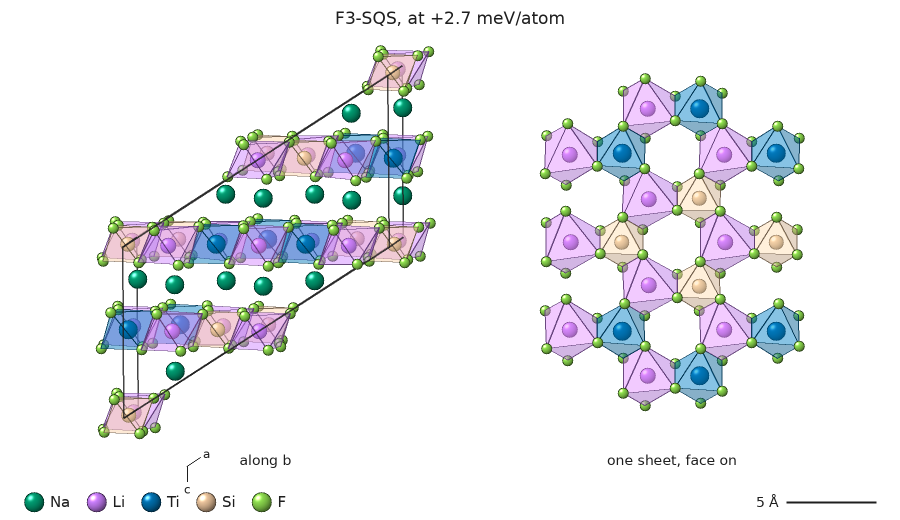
F3-SQS, at +2.7 meV/atom, seen along b (left) and as one sheet, face on (right), with its conventional cell outlined. Polyhedra are drawn round Li, Ti and Si, and the bonds of Na are left out.

## Framework F4

Framework F4 was taken from state S1019. In its cell of 36 atoms, Li and Na share sites and Si and Ti share sites, which gives 420 arrangements. With the shared sites taken as alike it has space group P1, and 1 symmetry operations map the cell on itself. Symmetry leaves 420 distinct ones, and all were relaxed. In 7 the atoms left the framework as they relaxed.

At 300 K, kT = 0.02585 eV. For F4, the 10 largest terms g exp(−ΔE/kT), with ΔE in eV for the cell of 36 atoms above its lowest ordering, and g the number of arrangements that an ordering stands for:
1 × exp(−0.0000/0.02585) = 1
1 × exp(−0.0206/0.02585) = 0.4515
1 × exp(−0.1795/0.02585) = 0.0009638
1 × exp(−0.1796/0.02585) = 0.0009625
1 × exp(−0.1809/0.02585) = 0.0009154
1 × exp(−0.1810/0.02585) = 0.0009103
1 × exp(−0.1932/0.02585) = 0.0005678
1 × exp(−0.1934/0.02585) = 0.0005646
1 × exp(−0.2134/0.02585) = 0.00026
1 × exp(−0.2593/0.02585) = 4.404e-05
The other 410 orderings add 3.018e-05.
Z = 1.457, so F = −kT ln Z = -0.0097 eV for the cell, or -0.27 meV/atom. The mean ΔE is 0.0070 eV, so S = ln Z + ⟨ΔE⟩/kT = 0.376 + 0.272 = 0.648 k for the cell, against ln 420 = 6.040 k for a random arrangement.

At 900 K, kT = 0.07756 eV. For F4, the 10 largest terms g exp(−ΔE/kT), with ΔE in eV for the cell of 36 atoms above its lowest ordering, and g the number of arrangements that an ordering stands for:
1 × exp(−0.0000/0.07756) = 1
1 × exp(−0.0206/0.07756) = 0.7672
1 × exp(−0.1795/0.07756) = 0.09878
1 × exp(−0.1796/0.07756) = 0.09873
1 × exp(−0.1809/0.07756) = 0.0971
1 × exp(−0.1810/0.07756) = 0.09692
1 × exp(−0.1932/0.07756) = 0.08281
1 × exp(−0.1934/0.07756) = 0.08265
1 × exp(−0.2134/0.07756) = 0.06382
1 × exp(−0.2593/0.07756) = 0.03531
The other 410 orderings add 0.2138.
Z = 2.637, so F = −kT ln Z = -0.0752 eV for the cell, or -2.09 meV/atom. The mean ΔE is 0.0928 eV, so S = ln Z + ⟨ΔE⟩/kT = 0.970 + 1.197 = 2.167 k for the cell, against ln 420 = 6.040 k for a random arrangement.

The lowest ordering of F4:
P1; a 7.659, b 7.670, c 8.646, α 68.1, β 68.0, γ 81.3
Na 0.756 0.746 0.501
Na 0.511 0.997 0.992
Na 0.250 0.255 0.491
Na 0.995 0.507 0.001
Li 0.706 0.223 0.195
Li 0.474 0.456 0.693
Li 0.227 0.708 0.179
Li 0.959 0.975 0.681
Ti 0.244 0.739 0.505
Ti 0.991 0.995 0.005
Si 0.492 0.486 0.004
Si 0.737 0.240 0.504
F 0.982 0.781 0.586
F 0.534 0.632 0.794
F 0.709 0.071 0.433
F 0.969 0.796 0.221
F 0.496 0.689 0.464
F 0.751 0.412 0.574
F 0.729 0.031 0.095
F 0.291 0.895 0.272
F 0.467 0.314 0.934
F 0.706 0.074 0.709
F 0.245 0.942 0.955
F 0.503 0.662 0.070
F 0.501 0.280 0.568
F 0.029 0.155 0.775
F 0.201 0.562 0.421
F 0.455 0.324 0.211
F 0.969 0.193 0.457
F 0.248 0.937 0.575
F 0.257 0.529 0.060
F 0.772 0.391 0.297
F 0.944 0.819 0.920
F 0.216 0.546 0.724
F 0.723 0.438 0.965
F 0.999 0.188 0.078
Na has 6 F at 2.21–2.42 Å; Li has 6 F at 1.91–2.11 Å; Ti has 6 F at 1.83–1.89 Å; Si has 6 F at 1.67–1.70 Å.
Volume 12.13 Å³/atom. Energy +23.1 meV/atom.

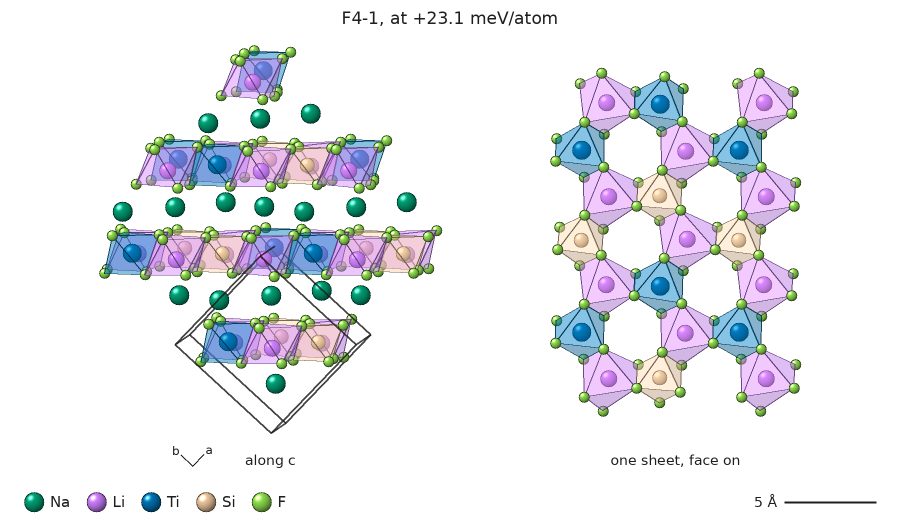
F4-1, at +23.1 meV/atom, seen along c (left) and as one sheet, face on (right), with its conventional cell outlined. Polyhedra are drawn round Li, Ti and Si, and the bonds of Na are left out.

The special quasirandom structure of F4, relaxed:
P1; a 7.166, b 7.862, c 9.171, α 65.8, β 67.7, γ 86.6
Na 0.951 0.397 0.765
Na 0.745 0.758 0.487
Na 0.099 0.104 0.236
Na 0.521 0.973 0.016
Li 0.224 0.166 0.547
Li 0.484 0.532 0.366
Li 0.974 0.536 0.050
Li 0.342 0.819 0.804
Ti 0.511 0.500 0.987
Ti 0.747 0.258 0.503
Si 0.244 0.768 0.511
Si 0.015 0.987 0.993
F 0.225 0.001 0.450
F 0.408 0.510 0.202
F 0.976 0.287 0.547
F 0.169 0.014 0.784
F 0.270 0.536 0.564
F 0.506 0.253 0.461
F 0.108 0.202 0.947
F 0.059 0.710 0.705
F 0.758 0.458 0.011
F 0.922 0.340 0.264
F 0.922 0.774 0.035
F 0.262 0.555 0.956
F 0.707 0.513 0.438
F 0.873 0.957 0.196
F 0.413 0.789 0.593
F 0.649 0.513 0.766
F 0.789 0.024 0.512
F 0.078 0.758 0.426
F 0.559 0.764 0.885
F 0.590 0.175 0.730
F 0.207 0.897 0.050
F 0.439 0.809 0.319
F 0.424 0.249 0.077
F 0.835 0.084 0.922
Na has 6 or 7 F at 2.17–2.53 Å; Li has 4 or 5 F at 1.84–2.07 Å; Ti has 6 F at 1.80–1.91 Å; Si has 6 F at 1.65–1.74 Å.
Volume 12.03 Å³/atom. Energy +36.9 meV/atom.

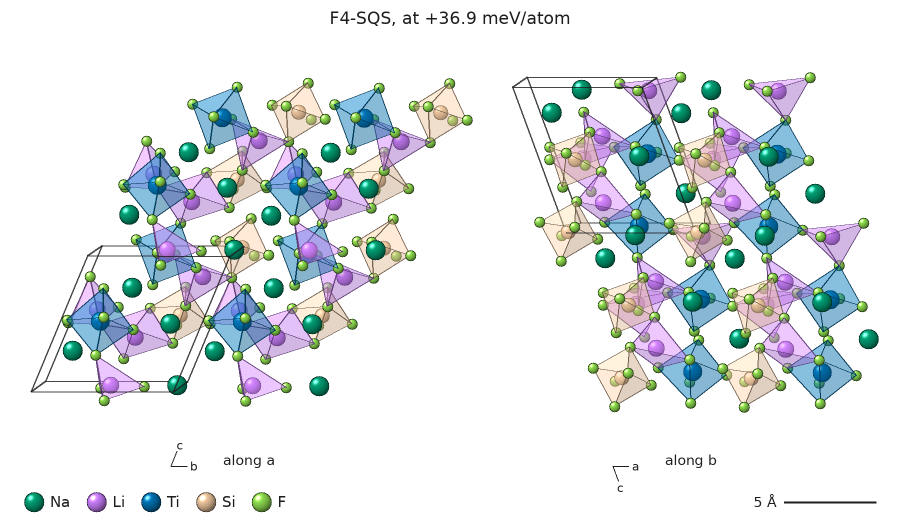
F4-SQS, at +36.9 meV/atom, seen along a (left) and along b (right), with its conventional cell outlined. Polyhedra are drawn round Li, Ti and Si, and the bonds of Na are left out.

## Competing phases

172 phases of these elements were relaxed in the same potential. They are known or predicted structures, some with an element swapped. The lowest mixture of them with the composition Na2Li2TiSiF12, by shares of the atoms, with formation energies in eV per atom:
0.5000 of Li2TiF6 (P42/mnm), -3.4056
The mixture's formation energy is -3.3816 and that of the lowest state of Na2Li2TiSiF12 is -3.3804 eV per atom, so the crystal lies 1.3 meV/atom above the mixture at 0 K, without zero-point energy. A competing phase that the list lacks would raise that height.

Other phases, with the space group that each started in, its formation energy in eV per atom and its height in meV per atom above that mixture's plane, which isn't unique, as the mixture has fewer phases than elements:
Li2SiF6 (P321) -3.403, 0
NaTiF4 (Pbcn) -3.409, 0
Li3TiF6 (C2/c) -3.347, 0
Na3LiTi2F12 (P-421c) -3.371, 0
Li2TiF6 (P-31m) -3.405, +1
Na3Li3Ti2F12 (Ia-3d) -3.314, +2
LiTiF4 (Cmmm) -3.441, +3
LiF (Fm-3m) -3.200, +3
Li2SiF6 (P42/mnm) -3.400, +3
Na2TiF6 (P321) -3.357, +3
Na2TiF6 (P42/mnm) -3.356, +4
LiTiF4 (Pbcn) -3.435, +9
Li2TiF6 (P321) -3.393, +12
NaTiF4 (P21/c) -3.395, +14
NaTi3F10 (Fdd2) -3.478, +20
TiF3 (C2/c) -3.543, +22
LiF (P63mc) -3.178, +25
Li2SiF6 (P-31m) -3.373, +30
Na2TiF5 (P21/c) -3.301, +31
Na3TiF6 (P21/c) -3.251, +35
TiF3 (Pm-3m) -3.526, +38
Na5Ti3F14 (P4/mnc) -3.313, +40
Na2TiF6 (P-3m1) -3.318, +42
NaTiF5 (C2/c) -3.376, +58
NaLi5F6 (C2/m) -3.127, +59
Li2SiF6 (P63mc) -3.342, +61
Na5Ti2F13 (C2/m) -3.271, +63
LiTiF5 (C2/c) -3.399, +64
NaTiF4 (P4/nmm) -3.342, +68
NaLi4F5 (I4/mmm) -3.102, +80
Na2TiF6 (P-3m1) -3.277, +83
Na3TiF7 (Cm) -3.228, +85
NaLi3F4 (Pmn21) -3.090, +87
Na2LiTiF6 (Fm-3m) -3.212, +94
LiSiF5 (C2/c) -3.359, +102
NaLiF2 (Pna21) -3.034, +117
Na4LiF5 (R-3m) -2.980, +140
Na2LiF3 (Immm) -2.994, +140
NaF (Fm-3m) -2.959, +141
Na5LiF6 (C2/m) -2.973, +144
TiF4 (Pnma) -3.424, +144
Na3LiF4 (Cmmm) -2.980, +146
TiF4 (P21/c) -3.414, +154
SiF4 (I-43m) -3.398, +166
TiF4 (P-1) -3.390, +178
Li3TiF8 (Cmcm) -2.996, +391
Na3TiF8 (Cmcm) -2.941, +394
Li4F3 (R-3m) -2.686, +462
Na6LiF8 (Fm-3m) -2.681, +465
TiF2 (Fm-3m) -3.078, +480
Na6TiF12 (R-3) -2.738, +536
Na4F3 (R-3m) -2.477, +554
TiF (R-3m) -2.335, +1210
NaF2 (C2/m) -1.730, +1531
NaF3 (P212121) -1.326, +2016
NaF3 (P212121) -1.318, +2023
Na (Im-3m) 0.000, +2616
Na (I-43d) 0.000, +2616
Na (P63/mmc) 0.000, +2616
Na15Li (P-6m2) 0.009, +2639
Na13Li (C2/m) 0.017, +2648
Na8Li (I4/mmm) 0.014, +2654
Na13Li2 (P-1) 0.016, +2660
Na7Li (Fm-3m) 0.019, +2661
Na6Li (R-3m) 0.019, +2665
Na5Li (Cmmm) 0.021, +2672
Na13Li3 (Amm2) 0.023, +2678
Na5Li2 (I4/mmm) 0.014, +2689
Na7Li2 (P-31m) 0.029, +2691
Na4Li (Cmmm) 0.037, +2694
Na3Li (Pm-3m) 0.031, +2699
Na2Li (P4/nmm) 0.017, +2701
Li15Si4 (I-43d) -0.254, +2708
Li21Si5 (F-43m) -0.241, +2709
Li13Si4 (Pbam) -0.264, +2714
Li4Si (I4/m) -0.234, +2720
Li3Si (P2/m) -0.263, +2725
Li7Si2 (Cmmm) -0.244, +2726
Na5Li3 (P4/mmm) 0.034, +2727
Li7Si2 (P-3m1) -0.240, +2730
Li22Si5 (F-43m) -0.212, +2733
Li13Si5 (P-3m1) -0.272, +2734
Li8Si3 (R-3m) -0.268, +2735
Li5Si2 (R-3m) -0.276, +2735
Li7Si2 (Pbam) -0.227, +2743
NaLi (P4/nmm) 0.024, +2743
Li5Si (P-3m1) -0.184, +2748
Na5Li4 (C2/m) 0.042, +2750
Li7Si3 (P21/m) -0.271, +2750
Li7Si3 (P3212) -0.267, +2754
Ti5Si4 (P41212) -0.738, +2760
Na3Li4 (I4/mmm) 0.029, +2762
Ti5Si4 (Pnma) -0.735, +2763
Li6Si (R-3m) -0.151, +2766
Li9Si4 (C2/m) -0.260, +2766
Na4Li5 (I4/mmm) 0.038, +2768
Ti5Si3 (P63/mcm) -0.730, +2769
Li9Si4 (P63/mmc) -0.250, +2776
Li3Si (Fm-3m) -0.211, +2777
Na2Li5 (I4/mmm) 0.015, +2778
Ti3Si2 (P4/mbm) -0.717, +2781
Na2Li3 (R-3m) 0.043, +2782
NaLi3 (P4/nmm) 0.014, +2784
Na3Li5 (Amm2) 0.041, +2786
NaLi2 (I4/mmm) 0.033, +2786
Li13Si2 (P-1) -0.123, +2787
TiSi (Pnma) -0.708, +2789
Li2Si (C2/m) -0.251, +2792
Ti6Si5 (Ibam) -0.696, +2802
NaLi3 (P63/mmc) 0.036, +2806
Na3Li13 (Amm2) 0.026, +2809
NaLi3 (I4/mmm) 0.039, +2810
Na3Li8 (Immm) 0.045, +2810
Li8Si (I4/mmm) -0.085, +2811
Na2Li7 (P-31m) 0.036, +2812
NaLi3Si2 (Pnma) -0.195, +2814
NaLi7 (I4/mmm) 0.021, +2817
NaLi5 (P-62m) 0.029, +2817
Li12Si7 (Pnma) -0.249, +2818
NaLi8 (I4/mmm) 0.019, +2818
Li11Si6 (Cmcm) -0.238, +2818
Li (P63/mmc) 0.000, +2822
Li (R-3m) 0.000, +2822
Li (Fm-3m) 0.001, +2822
NaLi11 (P6/mmm) 0.018, +2823
Li (Im-3m) 0.002, +2824
Li2Si (R-3m) -0.216, +2827
Li15Si (P-6m2) -0.028, +2835
Ti2Si (I4/mcm) -0.641, +2859
Li3Si2 (C2/m) -0.224, +2863
Na13Si4 (Pbam) 0.058, +2879
Na2Si (R-3m) 0.036, +2942
Na9Si4 (P63/mmc) 0.065, +2949
LiSi (I41/a) -0.198, +2956
TiSi2 (Cmcm) -0.496, +2997
TiSi2 (Fddd) -0.490, +3003
Na7LiSi8 (Pa-3) -0.043, +3021
LiSi (I41/amd) -0.122, +3032
NaSi (C2/c) -0.019, +3032
NaSi (P21/c) -0.019, +3033
LiSi (C2/c) -0.121, +3033
Ti3Si (P42/n) -0.468, +3033
LiSi (P2/m) -0.120, +3034
NaSi (P-43n) -0.016, +3036
Ti3Si (I-4) -0.464, +3037
NaLi3Si6 (Pnma) -0.135, +3065
Ti3Si (Cmcm) -0.422, +3080
Ti5Si (R32) -0.252, +3251
Na3Si17 (Fd-3m) 0.023, +3379
Na4Si23 (Pm-3n) 0.023, +3380
Na5Si34 (R-3m) 0.036, +3411
NaSi6 (Cmcm) 0.057, +3419
Na3Si34 (R-3m) 0.062, +3478
Si (Fd-3m) 0.000, +3486
Si (P63/mmc) 0.014, +3500
Ti (P63/mmc) 0.000, +3507
Ti (P6/mmm) 0.010, +3516
Ti (Fm-3m) 0.069, +3576
F2 (C2/c) 0.000, +3583
F2 (Cmce) 0.001, +3584
F2 (C2/m) 0.002, +3585
Si (P63/mmc) 0.103, +3590

## The polymorphs against temperature

A polymorph is one ordered structure, or one framework with all its orderings, and states of nearly the same structure count as one. Its free energy is its static energy, with the free energy of its own orderings if it has any, plus harmonic vibrations, which for a framework are interpolated between those of up to three orderings. The symmetry copies of a framework's lowest ordering don't count as entropy in it, though some may remain where its symmetry wasn't found. Polymorphs don't mix: at each temperature the crystal takes the one of lowest free energy. The harmonic estimate flatters floppy frameworks, above all when hot, and knows nothing of melting. Orderings are worked out for only a few frameworks at most, so any other polymorph has no entropy of mixing, and its free energy is an upper bound.

The polymorphs in order of free energy at 300 K, with the space group (at a tolerance of its own, so it can differ from the other tables') and the volume in Å³/atom of the lowest state, and the energy in meV per atom above the products: static, and then the free energy at 100, 300, 600 and 900 K:
F1, P21212, 11.46: +1.3; +0.9, +0.5, +1.9, +29.6 (orderings of one framework)
S45, P1, 11.43: +4.6; +3.6, +3.1, +4.8, +34.0
F2, C2, 11.53: +3.3; +3.4, +3.8, +6.9, +37.7 (orderings of one framework)
F3, P1, 11.54: +3.4; +3.7, +3.8, +6.4, +36.6 (orderings of one framework)
S34, P31c, 11.53: +4.0; +4.2, +4.7, +8.2, +39.3
S35, P3, 11.53: +3.7; +4.2, +4.9, +8.5, +39.8 (its lowest state is S29)
S40, Pc, 10.93: +4.2; +4.3, +5.5, +9.2, +40.0
S95, P1, 11.48: +6.7; +5.9, +5.5, +7.4, +36.3
S167, P1, 11.48: +8.3; +7.2, +6.1, +7.0, +35.4
S149, P1, 11.51: +7.8; +7.0, +6.2, +7.6, +36.2
S51, P2, 11.26: +5.2; +5.4, +6.3, +10.3, +42.0
S165, P1, 11.62: +8.2; +7.6, +6.6, +7.9, +36.7
S192, P1, 11.49: +8.8; +8.0, +7.2, +8.7, +37.6
S238, P1, 11.52: +9.6; +8.6, +7.6, +8.7, +37.3
S116, P321, 11.62: +7.0; +7.3, +7.9, +11.3, +42.3 (its lowest state is S107)
S283, P21, 11.59: +10.3; +9.5, +8.2, +8.9, +37.3
S353, P1, 11.55: +11.6; +10.7, +9.2, +9.6, +37.6
S365, P1, 11.53: +11.6; +11.4, +10.8, +12.8, +42.3
S441, P1, 11.15: +13.1; +12.3, +11.2, +12.2, +40.9
S560, P2/m, 12.41: +16.5; +16.0, +13.7, +13.2, +40.4
S450, P2/m, 11.68: +13.4; +13.5, +14.0, +17.5, +48.5
F4, P1, 12.13: +24.4; +24.7, +24.5, +26.7, +55.4 (orderings of one framework)

Would Na2Li2TiSiF12 split into other compounds? At each temperature in K, its lowest polymorph, that polymorph's free energy in meV per atom above the products', so that it splits where this is positive, and the reaction:
750: F1, +15.9; Na2Li2TiSiF12 → 2 LiF + Na2TiF6 + SiF4 (gas)
900: F1, +29.6; Na2Li2TiSiF12 → 2 LiF + Na2TiF6 + SiF4 (gas)

The products are the lowest mixture of the competing phases at each temperature, as ordered harmonic solids or ideal gases at 1 bar. There are no liquids, so a temperature at which a gas appears is rough. They form no solid solutions, which flatters a hot crystal. Nothing here says how fast it would split. At 300 K, the form of Na3LiTi2F12 that is used had over 1% of imaginary modes in a small supercell, so the products' free energy is rough.

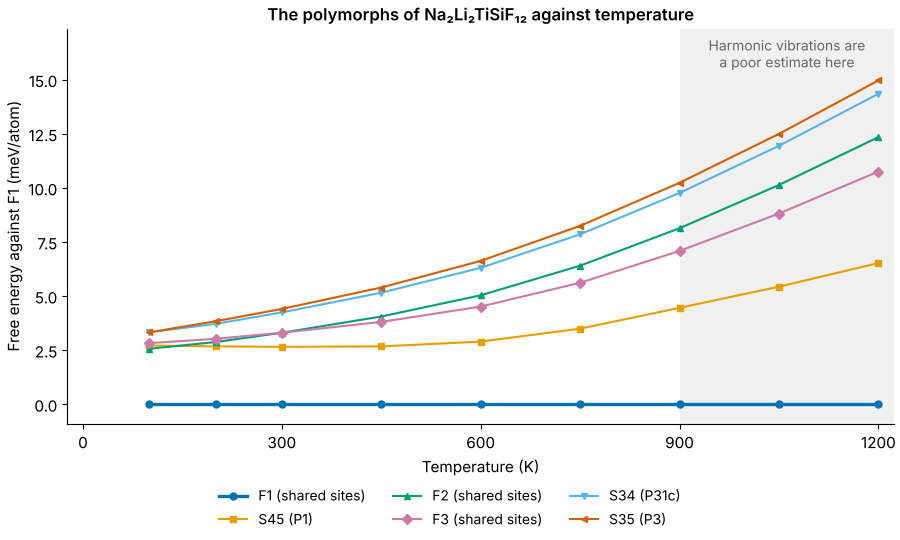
The free energies of the 6 polymorphs that come nearest to the lowest at some temperature up to 900 K, each with harmonic vibrations and any orderings of its own. The lowest is F1 from 100 to 900 K. The next is S45 at 300 K, 2.6 meV/atom higher, and S45 at 900 K, 4.4 meV/atom higher.

